# The vibrations of SrNb5Pt3

SrNb5Pt3 is treated as an alloy, with no charges. These are the harmonic vibrations of its low states, in a learned interatomic potential.

## S1, at 0.0 meV/atom

Harmonic phonons, in a supercell of 144 atoms: the mean frequency is 4.16 THz and the highest 7.31 THz.
This small supercell only interpolates most wave vectors, so imaginary modes in it are weak evidence of instability. They came out at q = (0.5, 0.5, 0.5), 0.98i THz (its cell is too large to follow); q = (0.5, 0.5, 0), 0.98i THz (its cell is too large to follow); q = (0, 0.5, 0), 0.60i THz (its cell is too large to follow); q = (0, 0.5, 0.5), 0.60i THz (its cell is too large to follow).
On the mesh, 0.5% of the modes came out below 0.3i THz. Imaginary modes count as real in what follows.
The zero-point energy is 25.8 meV/atom. The vibrational free energy is -38.6 meV/atom at 300 K and -376.0 at 900 K, with entropies of 4.62 and 7.86 k per atom.

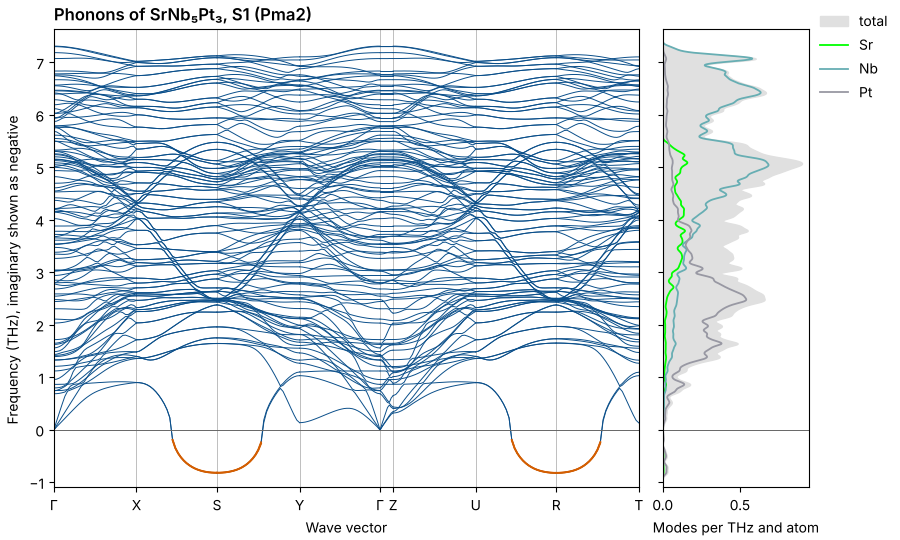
The phonon dispersion of S1, the lowest state, and its density of states by element, from finite displacements in a supercell of 1152 atoms in the learned potential, with no splitting of longitudinal and transverse optical modes at Γ. Branches fall to 0.83i THz, and 0.4% of all modes lie below 0.3i THz, so it is dynamically unstable. The top tenth of the frequency range, which ends near 7.3 THz, is 96% Nb by kinetic energy.

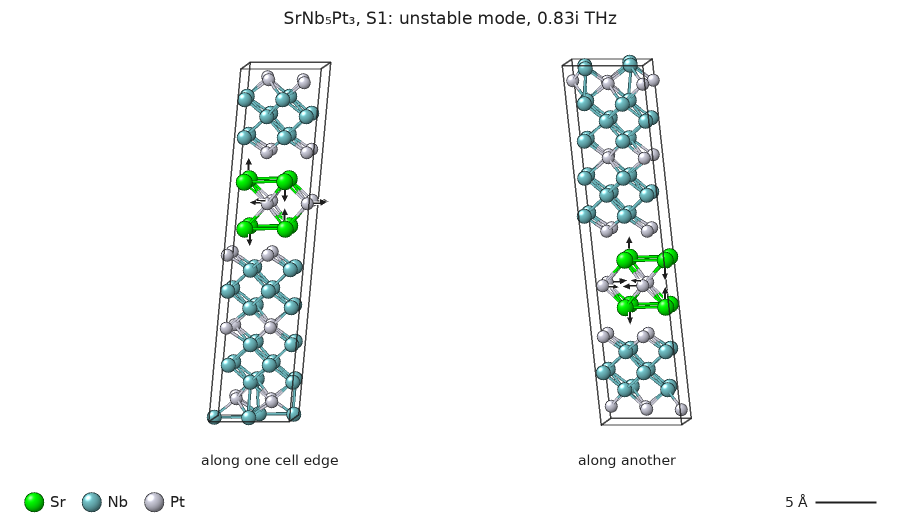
The softest mode of S1 among the wave vectors that the supercell holds, 0.83i THz at q = (0.5, 0.5, 0.5) in the primitive cell's axes, which is 82% Pt and 18% Sr by kinetic energy. Moved along it and relaxed, the structure fell by 0.5 meV/atom. The arrows give the atoms' displacements, much enlarged and seen along two edges of the cell. Those under 15% of the largest are left out.

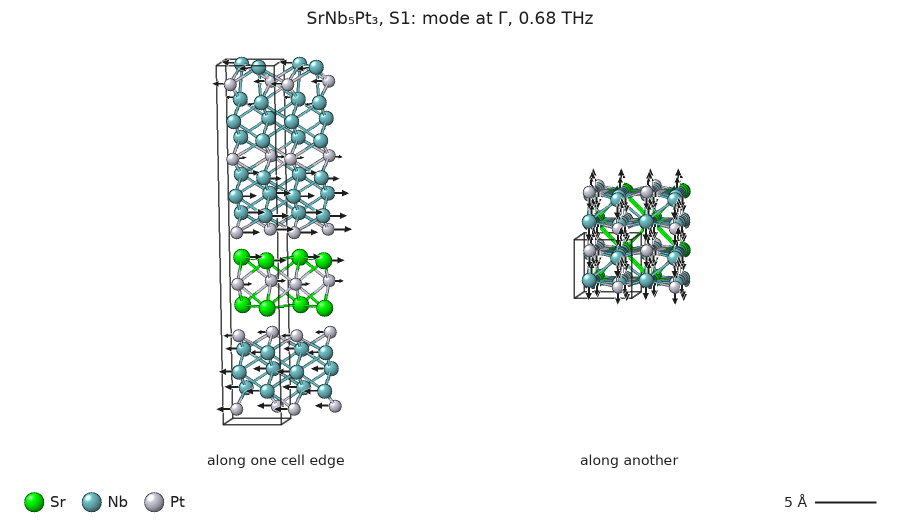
The lowest optical mode at Γ, in S1: 0.68 THz (23 cm⁻¹). By kinetic energy it is 54% Pt and 41% Nb. The arrows give the atoms' displacements, much enlarged and seen along two edges of the cell. Those under 15% of the largest are left out.

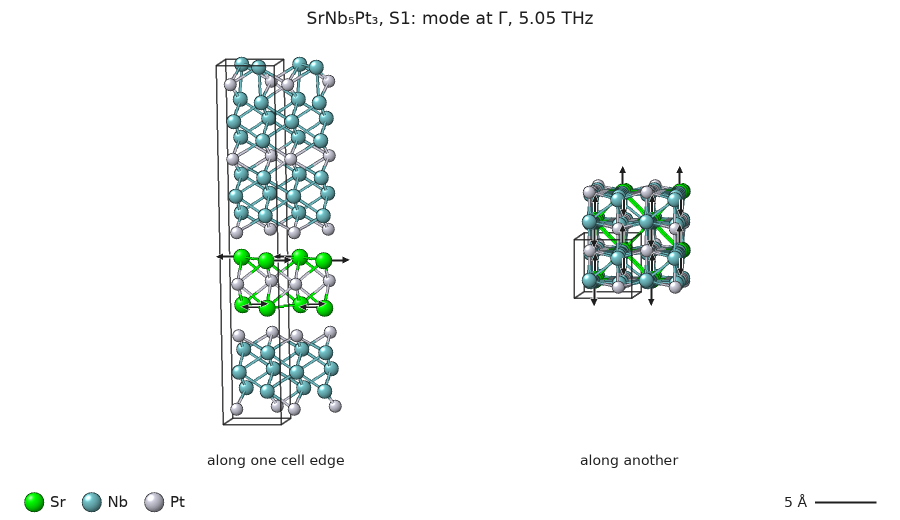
The mode at Γ in which Sr carries most of the motion, in S1: 5.05 THz (168 cm⁻¹). By kinetic energy it is 96% Sr. The arrows give the atoms' displacements, much enlarged and seen along two edges of the cell. Those under 15% of the largest are left out.

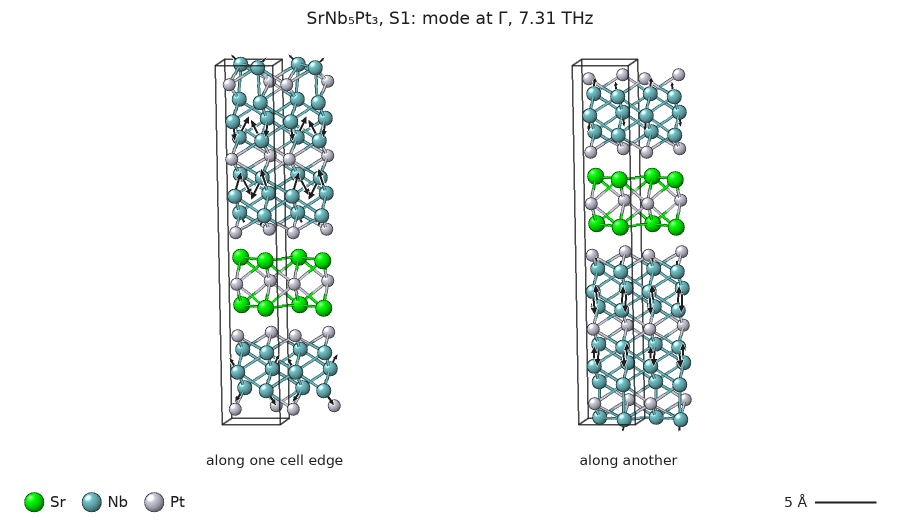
The highest mode at Γ, in S1: 7.31 THz (244 cm⁻¹). By kinetic energy it is 99% Nb. The arrows give the atoms' displacements, much enlarged and seen along two edges of the cell. Those under 15% of the largest are left out.

## S2, at +1.8 meV/atom

Harmonic phonons, in a supercell of 72 atoms: the mean frequency is 4.26 THz and the highest 7.64 THz.
At the few wave vectors tested for instability, no mode lies below 0.3i THz.
The zero-point energy is 26.4 meV/atom. The vibrational free energy is -36.2 meV/atom at 300 K and -368.9 at 900 K, with entropies of 4.54 and 7.77 k per atom.

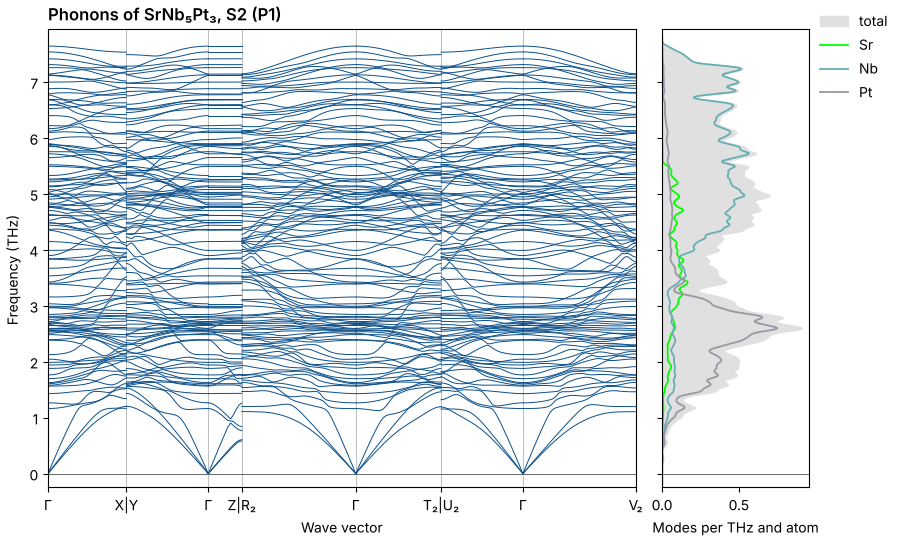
The phonon dispersion of S2, at +1.8 meV/atom, and its density of states by element, from finite displacements in a supercell of 1152 atoms in the learned potential, with no splitting of longitudinal and transverse optical modes at Γ. No branch is imaginary. The top tenth of the frequency range, which ends near 7.6 THz, is 98% Nb by kinetic energy, and the lowest 15% of the modes are 72% Pt and 20% Nb.

## S16, at +7.9 meV/atom

Harmonic phonons, in a supercell of 144 atoms: the mean frequency is 4.29 THz and the highest 7.58 THz.
This small supercell only interpolates most wave vectors, so imaginary modes in it are weak evidence of instability. They came out at q = (0, 0.5, 0.5), 0.53i THz (its cell is too large to follow); q = (0, 0.5, 0), 0.53i THz (its cell is too large to follow).
On the mesh, 0.1% of the modes came out below 0.3i THz. Imaginary modes count as real in what follows.
The zero-point energy is 26.6 meV/atom. The vibrational free energy is -35.9 meV/atom at 300 K and -367.9 at 900 K, with entropies of 4.52 and 7.76 k per atom.

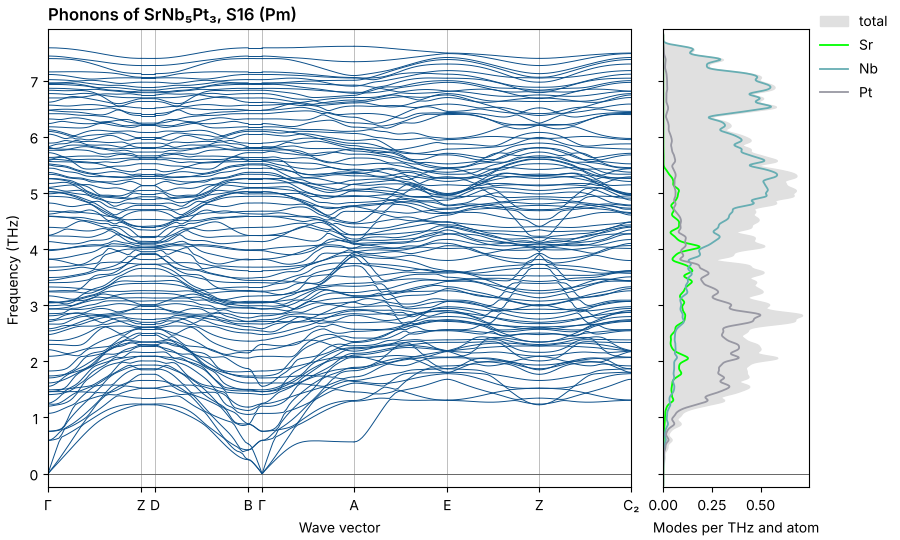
The phonon dispersion of S16, at +7.9 meV/atom, and its density of states by element, from finite displacements in a supercell of 1152 atoms in the learned potential, with no splitting of longitudinal and transverse optical modes at Γ. No branch is imaginary. The search's smaller supercell had given 0.53i THz at q = (0, 0.5, 0.5), which this one doesn't bear out. The top tenth of the frequency range, which ends near 7.6 THz, is 96% Nb by kinetic energy, and the lowest 15% of the modes are 70% Pt and 16% Sr.
